# Isotope shifts of the vibrations: Mg5Sb4S2O9, polymorph S1

The nominal charges in Mg5Sb4S2O9 are Mg +2, Sb +3, S -2 and O -2.

The modes are from r²SCAN+rVV10, in our DFT code.

Changing an isotope changes the masses and leaves the force constants alone, so the shifts show which atoms each line belongs to. The dynamical matrix was built again from the force constants that were calculated for the vibrations at Γ, with each of the elements below in turn given another mass, and modes were paired by the overlap of their eigenvectors. A star marks a pair whose squared overlap is under 0.7, where the new mass mixes neighbouring modes and the shift means little. The masses are physical constants.

| Element | Usual mass (amu) | Substituted mass (amu) |
| --- | --- | --- |
| O | 15.999 | 17.999 |
| Mg | 24.305 | 25.983 |
| S | 32.060 | 33.968 |
| Sb | 121.760 | 122.904 |

| cm⁻¹ | Symmetry | O's share (%), and shift with ¹⁸O (cm⁻¹) | Mg's share (%), and shift with ²⁶Mg (cm⁻¹) | S's share (%), and shift with ³⁴S (cm⁻¹) | Sb's share (%), and shift with ¹²³Sb (cm⁻¹) |
| --- | --- | --- | --- | --- | --- |
| 46.4 | Au | 11, -0.32 | 9, -0.15 | 7, -0.09 | 73, -0.16 |
| 59.1 | Ag | 6, -0.22 | 4, -0.08 | 11, -0.20 | 79, -0.22 |
| 69.4 | Au | 14, -0.60 | 16, -0.37 | 6, -0.12 | 65, -0.21 |
| 71.0 | Ag | 13, -0.57 | 6, -0.15 | 6, -0.12 | 75, -0.25 |
| 75.1 | Au | 10, -0.46 | 8, -0.21 | 9, -0.22 | 73, -0.26 |
| 76.1 | Ag | 9, -0.43 | 7, -0.19 | 8, -0.19 | 75, -0.27 |
| 85.0 | Ag | 11, -0.57 | 9, -0.27 | 6, -0.16 | 74, -0.29 |
| 87.4 | Au | 8, -0.42 | 12, -0.36 | 8, -0.20 | 73, -0.30 |
| 92.4 | Ag | 16, -0.93 | 5, -0.17 | 2, -0.05 | 77, -0.33 |
| 95.4 | Ag | 12, -0.74 | 7, -0.21 | 6, -0.16 | 75, -0.34 |
| 96.5 | Au | 10, -0.58 | 9, -0.32 | 4, -0.11 | 77, -0.35 |
| 105.0 | Au | 7, -0.45 | 3, -0.10 | 57, -1.78 | 34, -0.17 |
| 110.4 | Ag | 10, -0.74 | 4, -0.16 | 13, -0.46 | 73, -0.37 |
| 114.0 | Ag | 18, -1.30 | 9, -0.35 | 12, -0.51 | 61, -0.32 |
| 115.4 | Au | 25, -1.81 | 11, -0.45 | 6, -0.21 | 58, -0.31 |
| 117.4 | Ag | 5, -0.38 | 2, -0.08 | 25, -0.92 | 68, -0.37 |
| 119.6 | Au | 7, -0.53 | 6, -0.26 | 24, -0.73 | 63, -0.35 |
| 119.9 | Ag | 9, -0.63 | 7, -0.28 | 3, -0.11 | 81, -0.45 |
| 123.9 | Au | 10, -0.76 | 10, -0.43 | 10, -0.38 | 70, -0.41 |
| 128.0 | Ag | 7, -0.61 | 3, -0.15 | 58, -1.98 | 32, -0.19 |
| 136.0 | Au | 21, -1.81 | 20, -0.98 | 5, -0.21 | 54, -0.35 |
| 143.5 | Ag | 16, -1.39 | 6, -0.31 | 12, -0.52 | 66, -0.44 |
| 146.2 | Au | 8, -0.76 | 28, -1.58 | 31, -1.44 | 33, -0.22 |
| 152.8 | Ag | 9, -0.93 | 9, -0.51 | 50, -2.31 | 32, -0.23 |
| 154.7 | Au | 20, -2.03 | 43, -1.97 | 19, -0.91 | 17, -0.13 |
| 162.0 | Ag | 24, -2.40 | 22, -1.21 | 17, -0.65 | 38, -0.29 |
| 164.6 | Au | 27, -2.76 | 33, -1.84 | 13, -0.61 | 27, -0.20 |
| 168.3 | Au | 23, -2.21 | 9, -0.53 | 45, -2.16 | 24, -0.19 |
| 172.6 | Ag | 28, -2.74 | 7, -0.37 | 3, -0.15 | 62, -0.50 |
| 179.4 | Ag | 7, -0.79 | 7, -0.46 | 75, -3.92 | 12, -0.10 |
| 182.6 | Au | 29, -3.29 | 33, -2.16 | 18, -1.02 | 20, -0.17 |
| 188.2 | Au | 30, -3.47 | 35, -2.04 | 22, -1.04 | 14, -0.12 |
| 195.6 | Au | 43, -5.25 | 46, -3.00 | 5, -0.32 | 6, -0.06 |
| 195.6 | Ag | 30, -3.91 | 43, -2.84 | 18, -0.94 | 10, -0.09 |
| 201.5 | Ag | 43, -5.14 | 43, -2.98 | 2, -0.13 | 12, -0.11 |
| 204.2 | Au | 38, -4.29 | 36, -2.39 | 20, -1.05 | 6, -0.06 |
| 214.4 | Ag | 35, -4.72 | 49, -3.57 | 3, -0.22 | 12, -0.12 |
| 223.1 | Au | 39, -5.60 | 45, -3.50 | 8, -0.59 | 7, -0.07 |
| 224.0 | Ag | 34, -4.42 | 55, -4.07 | 8, -0.56 | 3, -0.04 |
| 231.0 | Au | 24, -3.30 | 61, -4.62 | 3, -0.20 | 12, -0.13 |
| 235.3 | Ag | 42, -5.85 | 36, -2.78 | 7, -0.59 | 15, -0.16 |
| 238.1 | Au | 27, -3.91 | 42, -3.51 | 19, -1.44 | 12, -0.13 |
| 247.7 | Au | 36, -5.12 | 49, -4.05 | 10, -0.86 | 5, -0.06 |
| 251.7 | Ag | 27, -4.54 | 20, -2.28 | 46, -3.64 | 7, -0.08 |
| 257.2 | Ag | 35, -5.08 | 46, -3.45 | 15, -0.73 | 4, -0.05 |
| 259.3 | Au | 29, -1.87* | 43, -3.76 | 24, -2.27 | 3, -0.03 |
| 260.6 | Au | 42, -9.64* | 31, -3.01 | 15, -0.48 | 12, -0.14 |
| 264.0 | Ag | 51, -8.39 | 38, -3.44 | 7, -0.41 | 4, -0.05 |
| 266.9 | Au | 36, -5.97 | 47, -3.92 | 6, -0.38 | 10, -0.12 |
| 272.5 | Ag | 56, -8.34 | 41, -3.54 | 0, -0.03 | 3, -0.04 |
| 273.5 | Au | 40, -6.33 | 49, -4.37 | 4, -0.31 | 7, -0.10 |
| 288.0 | Au | 45, -8.17 | 52, -5.28 | 1, -0.12 | 2, -0.03 |
| 291.5 | Au | 41, -7.04 | 40, -4.21 | 13, -1.46 | 6, -0.07 |
| 292.5 | Ag | 38, -6.40 | 40, -3.99 | 18, -1.88 | 4, -0.05 |
| 297.0 | Ag | 29, -5.17 | 63, -6.14 | 2, -0.19 | 6, -0.08 |
| 297.6 | Au | 29, -5.25 | 45, -3.79 | 20, -1.53 | 6, -0.08 |
| 308.5 | Ag | 62, -12.59 | 29, -3.32 | 5, -1.02* | 4, -0.06 |
| 313.1 | Ag | 23, -3.79 | 15, -1.34 | 50, -3.65* | 11, -0.17 |
| 320.8 | Au | 34, -5.84 | 31, -4.27 | 27, -2.46 | 9, -0.13 |
| 326.5 | Ag | 50, -9.30 | 33, -3.71 | 6, -0.53 | 10, -0.15 |
| 328.1 | Au | 30, -6.02 | 42, -3.81 | 22, -2.02 | 6, -0.09 |
| 336.5 | Ag | 41, -11.84* | 40, -4.79 | 13, -1.68 | 5, -0.08 |
| 338.4 | Au | 51, -8.70* | 40, -4.85 | 5, -1.01* | 4, -0.07 |
| 339.4 | Au | 54, -12.82* | 31, -4.61 | 9, -0.51* | 6, -0.09 |
| 343.7 | Ag | 67, -11.50* | 11, -1.46 | 17, -1.71 | 5, -0.07 |
| 346.7 | Au | 23, -3.61 | 59, -5.95 | 8, -1.21 | 9, -0.15 |
| 350.5 | Au | 37, -8.80 | 32, -3.16 | 22, -1.77 | 9, -0.15 |
| 359.4 | Ag | 54, -12.72* | 42, -5.53 | 2, 0.43* | 2, -0.03 |
| 360.8 | Au | 30, -5.58 | 39, -4.86 | 19, -1.64 | 12, -0.20 |
| 362.3 | Ag | 55, -9.66* | 19, -1.96 | 22, -4.07* | 4, -0.07 |
| 366.3 | Ag | 30, -4.90 | 27, -2.43 | 33, -1.77 | 9, -0.15 |
| 373.0 | Au | 43, -11.05 | 51, -6.54 | 0, -0.03 | 6, -0.10 |
| 381.5 | Au | 47, -8.83 | 43, -4.92 | 5, -0.48 | 6, -0.10 |
| 386.6 | Ag | 71, -16.24 | 24, -3.39 | 2, -0.17 | 4, -0.07 |
| 397.3 | Au | 44, -11.65 | 39, -5.08 | 12, -1.23 | 6, -0.11 |
| 398.5 | Ag | 41, -10.90 | 54, -7.74 | 0, -0.05 | 4, -0.08 |
| 404.7 | Ag | 59, -13.17* | 34, -4.19 | 1, -0.06 | 7, -0.13 |
| 405.5 | Au | 51, -10.13 | 40, -5.11 | 3, -0.29 | 6, -0.11 |
| 408.5 | Ag | 53, -12.38 | 42, -5.48 | 0, -0.01 | 5, -0.09 |
| 423.4 | Au | 61, -14.66 | 33, -4.62 | 2, -0.19 | 4, -0.08 |
| 429.0 | Ag | 67, -17.01 | 29, -4.13 | 1, -0.11 | 3, -0.05 |
| 431.9 | Au | 54, -13.71 | 42, -6.09 | 0, -0.01 | 4, -0.09 |
| 432.2 | Ag | 72, -17.42 | 26, -3.45 | 1, -0.12 | 1, -0.02 |
| 444.8 | Ag | 74, -17.18 | 21, -2.63 | 1, -0.09 | 4, -0.09 |
| 445.7 | Au | 55, -13.42 | 36, -5.19 | 4, -0.42 | 5, -0.11 |
| 451.2 | Ag | 81, -20.45 | 14, -2.00 | 2, -0.26 | 3, -0.07 |
| 455.1 | Au | 29, -6.67 | 68, -9.69 | 0, -0.03 | 3, -0.07 |
| 460.6 | Au | 75, -18.98 | 22, -3.01 | 2, -0.21 | 2, -0.04 |
| 470.2 | Ag | 63, -16.15 | 34, -5.10 | 0, -0.05 | 2, -0.04 |
| 471.3 | Au | 66, -18.85* | 32, -5.77* | 1, -0.13 | 1, -0.03 |
| 472.3 | Au | 62, -14.32* | 36, -4.20* | 1, -0.09 | 1, -0.03 |
| 479.1 | Ag | 69, -17.23 | 27, -3.85 | 1, -0.08 | 3, -0.07 |
| 496.1 | Ag | 85, -23.51 | 10, -1.45 | 2, -0.31 | 3, -0.07 |
| 508.9 | Au | 73, -20.98 | 26, -4.27 | 0, -0.03 | 1, -0.02 |
| 522.7 | Au | 67, -19.85 | 28, -4.78 | 0, -0.04 | 4, -0.10 |
| 523.7 | Ag | 72, -20.89 | 25, -4.18 | 0, -0.01 | 3, -0.06 |
| 528.1 | Ag | 68, -19.81 | 29, -4.86 | 1, -0.20 | 2, -0.04 |
| 533.3 | Au | 67, -19.85 | 32, -5.43 | 0, -0.07 | 1, -0.02 |
| 548.6 | Au | 55, -16.07* | 43, -7.52 | 0, -0.01 | 2, -0.04 |
| 552.3 | Ag | 88, -27.41 | 4, -0.72 | 1, -0.10 | 7, -0.19 |
| 556.7 | Au | 83, -26.35* | 12, -1.95 | 0, -0.02 | 5, -0.12 |
| 592.0 | Au | 86, -28.55 | 8, -1.34 | 0, -0.04 | 6, -0.16 |
| 598.2 | Ag | 90, -30.71 | 4, -0.80 | 0, -0.04 | 5, -0.14 |
| 606.3 | Ag | 93, -32.27 | 2, -0.31 | 0, -0.02 | 5, -0.14 |
| 617.4 | Au | 89, -31.14 | 6, -1.13 | 0, -0.04 | 5, -0.14 |
| 641.5 | Au | 90, -32.51 | 6, -1.14 | 0, -0.01 | 5, -0.14 |
| 642.3 | Ag | 90, -32.83 | 5, -0.94 | 0, -0.03 | 5, -0.16 |
| 667.9 | Au | 90, -34.07 | 5, -1.09 | 0, -0.04 | 5, -0.15 |
| 674.8 | Ag | 92, -35.39 | 3, -0.58 | 0, -0.06 | 5, -0.15 |
| 677.8 | Ag | 93, -36.05 | 1, -0.29 | 0, -0.01 | 5, -0.17 |
| 688.0 | Au | 94, -36.72 | 1, -0.22 | 0, 0.00 | 5, -0.17 |
| 695.9 | Au | 93, -36.94 | 1, -0.33 | 0, -0.05 | 5, -0.17 |
| 703.3 | Ag | 94, -37.51 | 1, -0.28 | 0, -0.01 | 5, -0.17 |
| 710.8 | Au | 92, -37.32 | 2, -0.54 | 0, -0.05 | 5, -0.17 |
| 735.6 | Au | 93, -38.81 | 3, -0.59 | 0, 0.00 | 5, -0.17 |
| 737.2 | Ag | 90, -37.60 | 6, -1.31 | 0, -0.04 | 5, -0.16 |
| 744.4 | Ag | 93, -39.38 | 1, -0.22 | 0, -0.01 | 6, -0.21 |

For a small change of mass, or a mode that the element dominates, and unless the mode mixes with a near one of its own symmetry, a shift is close to ω[√(1 − s(1 − m/m′)) − 1], where m and m′ are the two masses and s is the element's share of the kinetic energy. That is exact for a diatomic molecule, and for any mode to first order in the change of mass. For the mode at 744 cm⁻¹ (Ag) with ¹⁸O that is 744.4 × [√(1 − 0.929 × 0.1111) − 1] = -39.45 cm⁻¹, against -39.38 from the whole matrix. The shifts are harmonic, and leave out the change of volume and the disorder of a mixture of isotopes.

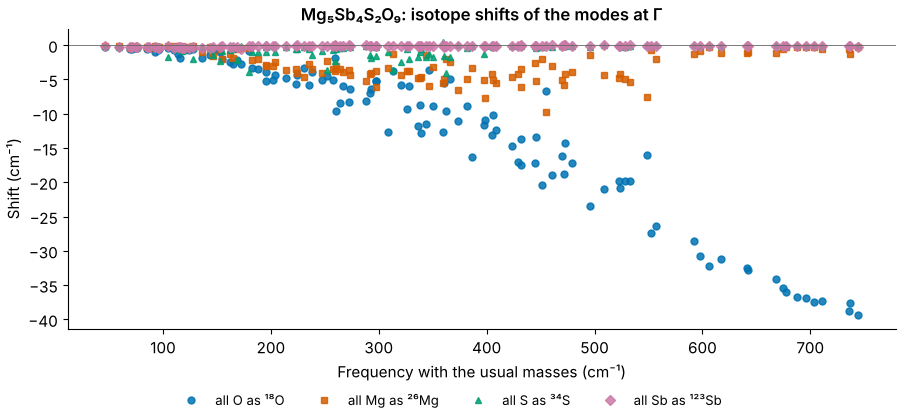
How far each real mode at Γ of polymorph S1 of Mg5Sb4S2O9 moves when all atoms of one element are given another isotope's mass.
